# Polymorphs under pressure: Be6Si2SeCl24, polymorph F2

DFT here is VASP in r²SCAN+rVV10.

The nominal charges in Be6Si2SeCl24 are Be +2, Si +4, Se +4 and Cl -1.

## The polymorphs of Be6Si2SeCl24 under pressure

Pressure favours the denser polymorph, since its free energy rises at a rate equal to its volume. All are counted from F2, which has the lowest free energy at 300 K among those calculated in DFT, though it need not have the lowest static energy. To first order, one that lies ΔF above it and differs in volume by ΔV overtakes it at P = −ΔF/ΔV, where one GPa times one Å³ is 6.2415 meV. The static energy ΔE gives a second estimate, without vibrations or the orderings' entropy.

No new runs are needed for this. A static energy is that of the polymorph's lowest state, as it was relaxed for the ranking in r²SCAN+rVV10, with no spin–orbit coupling, and a volume is the mean over its states by their shares at 300 K. The free energies are those of the polymorphs' ranking, which adds the learned potential's harmonic vibrations and the orderings' entropy to DFT's energies. A relaxation settles a volume only roughly, so a ΔV within a chosen 0.5%, here 0.121 Å³/atom, is taken to leave the crossing unresolved.

| polymorph | volume (Å³/atom) | ΔV (Å³/atom) | ΔF at 300 K (meV/atom) | static ΔE (meV/atom) | crossing at 300 K (GPa) | static crossing (GPa) |
| --- | --- | --- | --- | --- | --- | --- |
| F2 | 24.179 | 0.000 | 0.00 | 0.00 | — | — |
| S12 | 24.952 | +0.773 | +3.73 | +5.97 | none | none |
| F1 | 23.608 | -0.571 | +4.06 | +1.23 | 1.14 | 0.35 |
| S10 | 24.447 | +0.268 | +4.22 | +5.34 | none | none |
| S8 | 24.410 | +0.231 | +4.41 | +5.01 | none | none |
| S15 | 26.097 | +1.918 | +5.65 | +8.80 | none | none |
| S13 | 25.848 | +1.669 | +6.77 | +8.27 | none | none |
| S57 | 25.184 | +1.005 | +6.90 | +10.25 | none | none |
| S73 | 26.390 | +2.211 | +7.26 | +10.86 | none | none |
| S11 | 26.795 | +2.616 | +7.41 | +9.65 | none | none |
| S9 | 26.753 | +2.574 | +7.79 | +9.52 | none | none |
| S79 | 26.057 | +1.878 | +8.50 | +12.03 | none | none |
| S189 | 25.956 | +1.777 | +9.56 | +14.38 | none | none |
| S47 | 24.743 | +0.564 | +9.68 | +8.19 | none | none |
| S144 | 26.951 | +2.772 | +12.54 | +14.23 | none | none |

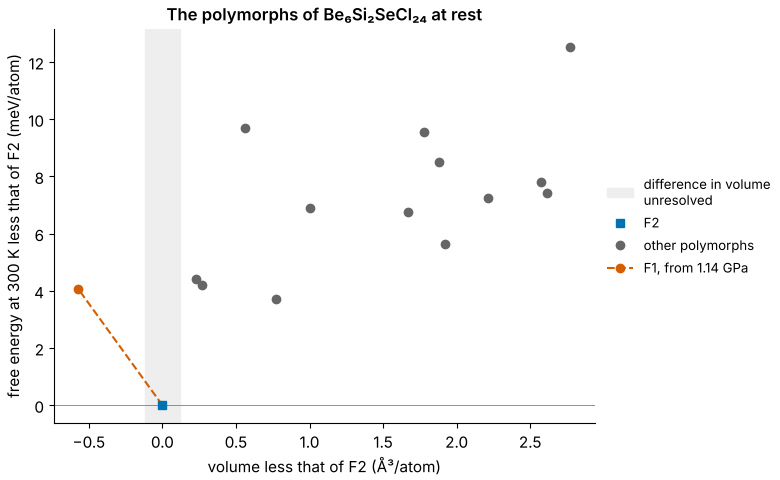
Each polymorph's free energy at 300 K against its static volume, both counted from those of F2. Pressure favours the points to the left. A dashed line leads to each polymorph that takes over, and its steepness is proportional to the pressure at which it does.

First order neglects that two polymorphs may compress differently, so it holds only at a pressure that is small beside the bulk modulus. That of F2 is 11.0 GPa, and the order is followed to a fifth of it, 2.2 GPa. At 300 K, F1 takes over from F2 at 4.06/(0.571 × 6.2415) = 1.14 GPa. Moving their difference in volume by 0.121 either way makes that 0.94 to 1.45 GPa, and each meV per atom of error in their free energies moves it by 0.28 GPa.

warning: A takeover at over about a twelfth of the bulk modulus can be far off in first order, or not happen at all. The less dense polymorph is often the softer, so the difference in volume shrinks under pressure, which no range here covers.

### How far to trust it

The thermal terms are the learned potential's and harmonic, which is poor for a polymorph with soft modes, and nothing here measures their error. The volumes are static ones at rest, so thermal expansion is left out. Only polymorphs that were calculated in DFT are compared, so a denser one that is high at rest would be missed, and so would decomposition into other compounds.
